# Isotope shifts of the vibrations: Sr2HSN, polymorph S4

The nominal charges in Sr2HSN are Sr +2, H +1, S -2 and N -3.

The modes are from r²SCAN+rVV10, in our DFT code.

Changing an isotope changes the masses and leaves the force constants alone, so the shifts show which atoms each line belongs to. The dynamical matrix was built again from the force constants that were calculated for the vibrations at Γ, with each of the elements below in turn given another mass, and modes were paired by the overlap of their eigenvectors. A star marks a pair whose squared overlap is under 0.7, where the new mass mixes neighbouring modes and the shift means little. The masses are physical constants.

| Element | Usual mass (amu) | Substituted mass (amu) |
| --- | --- | --- |
| H | 1.008 | 2.014 |
| N | 14.007 | 15.000 |
| S | 32.060 | 33.968 |
| Sr | 87.620 | 85.909 |

| cm⁻¹ | Symmetry | H's share (%), and shift with ²H (cm⁻¹) | N's share (%), and shift with ¹⁵N (cm⁻¹) | S's share (%), and shift with ³⁴S (cm⁻¹) | Sr's share (%), and shift with ⁸⁶Sr (cm⁻¹) |
| --- | --- | --- | --- | --- | --- |
| 70.9 | A1 | 0, -0.09 | 3, -0.07 | 12, -0.26 | 84, 0.59 |
| 82.5 | A2 | 1, -0.43 | 3, -0.07 | 10, -0.24 | 87, 0.71 |
| 99.9 | B1 | 0, -0.04 | 1, -0.02 | 0, 0.00 | 99, 0.98 |
| 105.7 | B2 | 1, -0.33 | 1, -0.05 | 14, -0.43 | 84, 0.88 |
| 110.8 | A2 | 0, -0.02 | 0, -0.01 | 4, -0.15 | 95, 1.04 |
| 121.5 | A1 | 0, -0.06 | 3, -0.14 | 6, -0.23 | 91, 1.09 |
| 152.2 | B2 | 1, -0.43 | 0, 0.00 | 0, -0.02 | 99, 1.49 |
| 159.6 | A1 | 0, 0.00 | 1, -0.04 | 2, -0.10 | 97, 1.54 |
| 171.9 | B2 | 0, -0.09 | 5, -0.30 | 3, -0.19 | 92, 1.56 |
| 185.2 | B1 | 0, -0.16 | 0, -0.02 | 83, -4.39 | 16, 0.30 |
| 192.8 | A2 | 0, -0.04 | 0, -0.03 | 86, -4.69 | 14, 0.27 |
| 196.8 | B2 | 0, -0.39 | 11, -0.80 | 68, -3.80 | 21, 0.41 |
| 197.6 | A1 | 0, -0.08 | 8, -0.57 | 70, -3.99 | 22, 0.43 |
| 219.5 | A1 | 0, -0.05 | 15, -1.17 | 70, -4.39 | 15, 0.33 |
| 223.8 | B2 | 0, -0.04 | 5, -0.38 | 79, -5.01 | 17, 0.37 |
| 244.7 | A2 | 3, -5.11 | 93, -7.66 | 0, 0.00 | 4, 0.09 |
| 249.4 | B1 | 3, -4.87 | 89, -7.50 | 2, -0.15 | 5, 0.13 |
| 290.9 | A1 | 4, -11.19 | 75, -7.29 | 11, -0.94 | 9, 0.26 |
| 317.6 | A1 | 12, -15.36 | 73, -7.83 | 13, -1.08 | 2, 0.06 |
| 317.7 | B2 | 2, -6.02 | 72, -7.62 | 20, -1.70 | 6, 0.19 |
| 355.9 | B2 | 7, -12.03 | 89, -10.71 | 3, -0.25 | 1, 0.03 |
| 551.4 | A2 | 95, -150.79 | 4, -0.72 | 0, 0.00 | 0, 0.02 |
| 572.3 | B1 | 96, -157.95 | 3, -0.64 | 0, -0.02 | 0, 0.02 |
| 626.6 | A1 | 89, -155.20 | 9, -1.93 | 0, -0.06 | 1, 0.05 |
| 637.6 | B2 | 95, -171.58 | 4, -0.77 | 0, 0.00 | 2, 0.10 |
| 3278.2 | A1 | 93, -883.64 | 7, -7.12 | 0, 0.00 | 0, 0.00 |
| 3278.6 | B2 | 93, -884.07 | 7, -7.08 | 0, 0.00 | 0, 0.00 |

For a small change of mass, or a mode that the element dominates, and unless the mode mixes with a near one of its own symmetry, a shift is close to ω[√(1 − s(1 − m/m′)) − 1], where m and m′ are the two masses and s is the element's share of the kinetic energy. That is exact for a diatomic molecule, and for any mode to first order in the change of mass. For the mode at 3279 cm⁻¹ (B2) with ²H that is 3278.6 × [√(1 − 0.935 × 0.4995) − 1] = -884.84 cm⁻¹, against -884.07 from the whole matrix. The shifts are harmonic, and leave out the change of volume and the disorder of a mixture of isotopes.

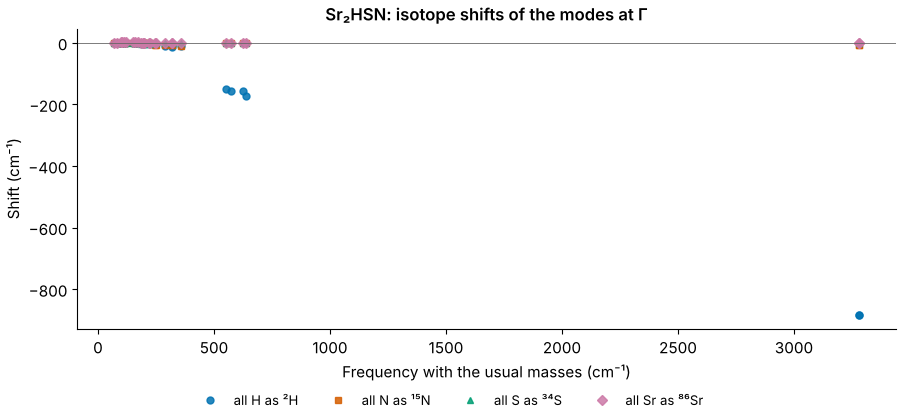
How far each real mode at Γ of polymorph S4 of Sr2HSN moves when all atoms of one element are given another isotope's mass.
